# Thermoelectric transport: K5Mn5Se3Br9, polymorph F1

The bands are VASP's, in r²SCAN, with a Hubbard U where the polymorph has one.

The nominal charges in K5Mn5Se3Br9 are K +1, Mn +2, Se -2 and Br -1.

## Thermoelectric transport in K5Mn5Se3Br9 (F1)

The values are those of state F1-1, which stands for the polymorph. The bands, and any rates of scattering, are those of the calculation of the carriers.

### From the bands alone

The Seebeck coefficient S is the mean entropy that a carrier takes with it, over its charge. It depends on how the time between collisions changes with energy, and not on its size, so with few carriers, all of one kind, the bands nearly settle it. Rigid bands are filled to each doping. Two simple models show how much it hangs on the scattering: one time for all carriers, and a rate in proportion to the density of states, as sound waves give. σ/τ is the conductivity for each second of that one time. A mean S is tr(σS)/tr σ, in which each direction counts by its conductivity, so off-diagonal terms can put it outside the three entries shown. The second model's rate can turn the sign of S, which is that model's doing and no prediction. Where heat excites about as many carriers as the doping gives, electrons and holes cancel in S, which then hangs on the gap and on the ratio of their times.

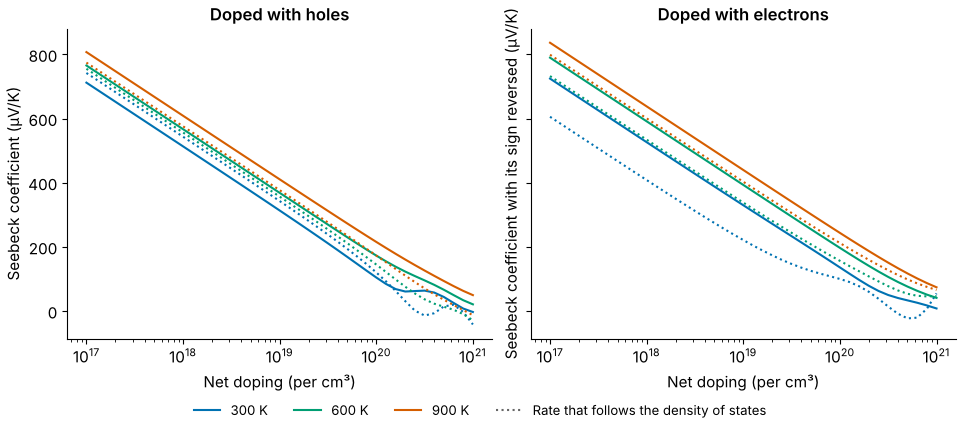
The Seebeck coefficient of K5Mn5Se3Br9 (F1) from its bands alone, for grains side by side. Solid lines give every carrier the same time between collisions, and dotted ones a rate of scattering in proportion to the density of states.

With holes, BoltzTraP2's sums give the following, with S in μV/K:

| T (K) | Net doping per cm³ | Fermi level into the band (eV) | S xx | S yy | S zz | Mean S | Mean S in the second model | σ/τ (S/(m s)) |
| --- | --- | --- | --- | --- | --- | --- | --- | --- |
| 300 | 10¹⁷ | −0.175 | +637 | +712 | +759 | +712 | +742 | 2.62×10¹⁵ |
| 300 | 3×10¹⁷ | −0.146 | +543 | +617 | +664 | +617 | +647 | 7.87×10¹⁵ |
| 300 | 10¹⁸ | −0.115 | +439 | +513 | +561 | +513 | +543 | 2.62×10¹⁶ |
| 300 | 3×10¹⁸ | −0.086 | +344 | +418 | +469 | +418 | +448 | 7.86×10¹⁶ |
| 300 | 10¹⁹ | −0.054 | +241 | +313 | +373 | +313 | +343 | 2.62×10¹⁷ |
| 300 | 3×10¹⁹ | −0.021 | +149 | +216 | +302 | +216 | +243 | 7.80×10¹⁷ |
| 300 | 10²⁰ | +0.031 | +145 | +104 | +269 | +104 | +120 | 2.52×10¹⁸ |
| 300 | 3×10²⁰ | +0.139 | +392 | +64 | +218 | +64 | −13 | 6.78×10¹⁸ |
| 300 | 10²¹ | +0.316 | +220 | −4 | +263 | −3 | −42 | 1.40×10¹⁹ |
| 600 | 10¹⁷ | −0.374 | +1245 | +765 | +1180 | +765 | +755 | 2.43×10¹⁵ |
| 600 | 3×10¹⁷ | −0.317 | +1151 | +671 | +1085 | +671 | +660 | 7.28×10¹⁵ |
| 600 | 10¹⁸ | −0.254 | +1047 | +567 | +981 | +567 | +556 | 2.43×10¹⁶ |
| 600 | 3×10¹⁸ | −0.197 | +953 | +472 | +886 | +472 | +461 | 7.27×10¹⁶ |
| 600 | 10¹⁹ | −0.133 | +849 | +368 | +782 | +368 | +357 | 2.42×10¹⁷ |
| 600 | 3×10¹⁹ | −0.072 | +754 | +274 | +684 | +274 | +259 | 7.19×10¹⁷ |
| 600 | 10²⁰ | +0.009 | +639 | +173 | +566 | +173 | +145 | 2.32×10¹⁸ |
| 600 | 3×10²⁰ | +0.116 | +476 | +98 | +426 | +99 | +40 | 6.29×10¹⁸ |
| 600 | 10²¹ | +0.288 | +220 | +19 | +212 | +21 | −29 | 1.30×10¹⁹ |
| 900 | 10¹⁷ | −0.593 | +1181 | +807 | +1110 | +807 | +774 | 2.12×10¹⁵ |
| 900 | 3×10¹⁷ | −0.508 | +1086 | +712 | +1016 | +712 | +680 | 6.35×10¹⁵ |
| 900 | 10¹⁸ | −0.414 | +982 | +608 | +912 | +609 | +576 | 2.12×10¹⁶ |
| 900 | 3×10¹⁸ | −0.329 | +887 | +514 | +817 | +514 | +481 | 6.34×10¹⁶ |
| 900 | 10¹⁹ | −0.234 | +782 | +410 | +712 | +410 | +377 | 2.11×10¹⁷ |
| 900 | 3×10¹⁹ | −0.145 | +684 | +316 | +613 | +316 | +281 | 6.25×10¹⁷ |
| 900 | 10²⁰ | −0.038 | +566 | +215 | +497 | +215 | +173 | 2.01×10¹⁸ |
| 900 | 3×10²⁰ | +0.083 | +436 | +129 | +369 | +130 | +75 | 5.35×10¹⁸ |
| 900 | 10²¹ | +0.259 | +263 | +47 | +190 | +50 | −13 | 1.15×10¹⁹ |

With four different tenths of the k-points left out of the fit, the mean S at 300 K and 10¹⁹ holes per cm³ is +313.4, +313.4, +313.4 and +313.4.

With electrons, BoltzTraP2's sums give the following, with S in μV/K:

| T (K) | Net doping per cm³ | Fermi level into the band (eV) | S xx | S yy | S zz | Mean S | Mean S in the second model | σ/τ (S/(m s)) |
| --- | --- | --- | --- | --- | --- | --- | --- | --- |
| 300 | 10¹⁷ | −0.146 | −701 | −733 | −695 | −724 | −605 | 2.01×10¹⁵ |
| 300 | 3×10¹⁷ | −0.118 | −606 | −638 | −600 | −630 | −511 | 6.04×10¹⁵ |
| 300 | 10¹⁸ | −0.086 | −503 | −535 | −497 | −526 | −408 | 2.01×10¹⁶ |
| 300 | 3×10¹⁸ | −0.058 | −410 | −440 | −404 | −432 | −316 | 6.00×10¹⁶ |
| 300 | 10¹⁹ | −0.026 | −312 | −336 | −305 | −330 | −221 | 1.97×10¹⁷ |
| 300 | 3×10¹⁹ | +0.006 | −229 | −241 | −221 | −238 | −150 | 5.72×10¹⁷ |
| 300 | 10²⁰ | +0.049 | −149 | −134 | −137 | −136 | −100 | 1.77×10¹⁸ |
| 300 | 3×10²⁰ | +0.120 | −87 | −44 | −65 | −52 | −19 | 4.31×10¹⁸ |
| 300 | 10²¹ | +0.215 | −44 | +5 | −9 | −8 | −55 | 6.46×10¹⁸ |
| 600 | 10¹⁷ | −0.362 | −816 | −785 | −788 | −790 | −732 | 1.42×10¹⁵ |
| 600 | 3×10¹⁷ | −0.305 | −722 | −690 | −694 | −695 | −638 | 4.27×10¹⁵ |
| 600 | 10¹⁸ | −0.243 | −618 | −586 | −590 | −591 | −534 | 1.42×10¹⁶ |
| 600 | 3×10¹⁸ | −0.186 | −524 | −492 | −495 | −497 | −440 | 4.26×10¹⁶ |
| 600 | 10¹⁹ | −0.123 | −421 | −388 | −392 | −393 | −338 | 1.41×10¹⁷ |
| 600 | 3×10¹⁹ | −0.063 | −329 | −293 | −299 | −299 | −248 | 4.15×10¹⁷ |
| 600 | 10²⁰ | +0.008 | −232 | −190 | −200 | −197 | −156 | 1.29×10¹⁸ |
| 600 | 3×10²⁰ | +0.087 | −153 | −100 | −115 | −110 | −81 | 3.16×10¹⁸ |
| 600 | 10²¹ | +0.203 | −80 | −29 | −31 | −41 | −46 | 5.75×10¹⁸ |
| 900 | 10¹⁷ | −0.604 | −872 | −829 | −833 | −836 | −799 | 9.84×10¹⁴ |
| 900 | 3×10¹⁷ | −0.519 | −778 | −734 | −739 | −742 | −704 | 2.95×10¹⁵ |
| 900 | 10¹⁸ | −0.425 | −674 | −630 | −635 | −638 | −600 | 9.84×10¹⁵ |
| 900 | 3×10¹⁸ | −0.340 | −579 | −535 | −540 | −543 | −506 | 2.95×10¹⁶ |
| 900 | 10¹⁹ | −0.246 | −476 | −432 | −437 | −440 | −403 | 9.77×10¹⁶ |
| 900 | 3×10¹⁹ | −0.159 | −382 | −337 | −343 | −345 | −310 | 2.88×10¹⁷ |
| 900 | 10²⁰ | −0.060 | −282 | −235 | −241 | −244 | −212 | 9.09×10¹⁷ |
| 900 | 3×10²⁰ | +0.040 | −194 | −145 | −150 | −155 | −131 | 2.34×10¹⁸ |
| 900 | 10²¹ | +0.177 | −105 | −66 | −56 | −74 | −66 | 5.01×10¹⁸ |

With four different tenths of the k-points left out of the fit, the mean S at 300 K and 10¹⁹ electrons per cm³ is −329.8, −329.8, −329.5 and −329.9.

### Limits

The error bar on a Seebeck coefficient from the bands alone is its largest change when a tenth of the k-points is left out of the fit. That covers the sampling alone, and not the functional or the model. Along (0.98, 0.00, 0.18) and [0 0 −1] the holes' mass is over 3, so their motion that way would be by hopping, and band transport's values along it aren't to be believed. Along (0.93, 0.00, 0.36) and [0 0 −1] the electrons' mass is over 3, so their motion that way would be by hopping, and band transport's values along it aren't to be believed. Spin–orbit coupling is left out of F1-1, though heavy elements make up much of a band edge in the run that relaxed the cell, so that side's mass is uncertain. U − J is 1.6 eV on Mn d, as fixed by matching HSE06's moment in this compound. The moments were started opposed, as in the lowest of the calculated orders that fit this cell, and the cell ended with 15.0 μB. That state is kept at every temperature. That parts the two spins' edges by 153 meV for holes and 36 meV for electrons. Once heat disorders the moments both spins would count alike, which can double a band's effective density of states and add up to (k/e) ln 2 to the size of its Seebeck coefficient. Any open shell's filling is the one in which the run settled, and wasn't compared with others. No power factor is given. Moments that heat has disordered would scatter the carriers and change their bands, which this calculation leaves out. The bands are taken as rigid, and as they are at 0 K. Whether the crystal can be doped so far, or survives these temperatures, isn't decided here.
